# The melt: density, structure, diffusion and viscosity: Cs3ReS3F, polymorph S3

The nominal charges in Cs3ReS3F are Cs +1, Re +4, S -2 and F -1.

Classical molecular dynamics of the melt in a learned interatomic potential, with diffusion from mean squared displacements and viscosity from the Green–Kubo relation. A melt has no memory of a polymorph, so this holds for the composition. The box holds 288 atoms for 82 ps, so the melt cannot part into two liquids or lose a gas as a real one might, and diffusion in so small a box is somewhat too slow. The nuclei are classical, and the potential has no explicit electrons.

A box of 288 atoms was melted at 1520 K and drawn out into a cube. Copies were run at 1.05, 1.2 and 1.35 times 980 K, a working value that was set from the runs on polymorph S3 and is not a melting point. Each settled for 12 ps and was measured for 20 ps at zero pressure, and then ran for 50 ps at its mean volume with a weak thermostat. The time step was 2 fs.

A run is left out if it swelled to over 2.5 times the volume of the crystal at rest, as when something boils off, or if its volume drifted steadily by over 6% from the first three tenths of the measured stretch to the last three. So is any run hotter than one that swelled.

| T (K) | Volume over the crystal's | Drift (%) | Kept |
| --- | --- | --- | --- |
| 1030 | 1.31 ± 0.01 | -1.6 | yes |
| 1180 | 1.35 ± 0.02 | -0.6 | yes |
| 1320 | 1.38 ± 0.02 | 2.0 | yes |

## Density and heat capacity

The enthalpy is measured from the crystal at rest, whose volume is 29.62 Å³ per atom. Errors are from five blocks, and are doubled, since a melt's blocks are correlated. The density is 1.66054 × 87.513/V, where 87.513 is the mean atomic mass.

| T set (K) | T found (K) | Enthalpy (meV/atom) | V (Å³/atom) | Density (g/cm³) |
| --- | --- | --- | --- | --- |
| 1030 | 1047 | 363.1 ± 4.9 | 38.79 ± 0.36 | 3.747 ± 0.035 |
| 1180 | 1159 | 400.8 ± 2.6 | 40.00 ± 0.47 | 3.633 ± 0.043 |
| 1320 | 1319 | 453.7 ± 9.3 | 40.75 ± 0.51 | 3.566 ± 0.045 |

A melt that is still settling, or boiling, shows a drift. These are successive tenths of each measured stretch, as the enthalpy and V.

| Tenth | 1030 K | 1180 K | 1320 K |
| --- | --- | --- | --- |
| 1 | 371.5, 39.22 | 404.0, 40.30 | 452.9, 40.35 |
| 2 | 368.8, 39.21 | 401.4, 40.89 | 443.2, 40.26 |
| 3 | 354.6, 39.50 | 389.2, 40.18 | 444.3, 39.86 |
| 4 | 359.8, 38.83 | 407.1, 39.57 | 436.4, 40.30 |
| 5 | 361.5, 38.22 | 397.6, 38.99 | 448.1, 41.01 |
| 6 | 372.6, 38.66 | 401.8, 39.36 | 456.1, 41.17 |
| 7 | 362.8, 38.24 | 397.6, 40.05 | 470.6, 41.71 |
| 8 | 354.6, 38.46 | 399.2, 40.30 | 460.4, 41.29 |
| 9 | 355.6, 38.64 | 406.4, 39.70 | 466.7, 40.75 |
| 10 | 368.9, 38.89 | 403.5, 40.67 | 458.5, 40.82 |

A straight line's slope is Σ (T − T̄) y / Σ (T − T̄)², with the temperatures found, and its error is from the points' errors or their scatter, whichever is larger. With y = ln V the expansion is 6.63/37376 = 177 ± 58 × 10⁻⁶/K, and with y the enthalpy the heat capacity is 12450/37376 = 0.3331 meV/K per atom, or 3.87 ± 0.46 k.

## Structure

g(r) is the density of one element's atoms at a distance r from another's, over their mean density. It was gathered in steps of 0.05 Å, and is printed in steps of 0.1 Å from the first that isn't empty.

At 1030 K:

| r (Å) | F–F | F–S | F–Cs | F–Re | S–S | S–Cs | S–Re | Cs–Cs | Cs–Re | Re–Re |
| --- | --- | --- | --- | --- | --- | --- | --- | --- | --- | --- |
| 1.95 | 0 | 0 | 0 | 0 | 0 | 0 | 0.01 | 0 | 0 | 0 |
| 2.05 | 0 | 0 | 0 | 0 | 0 | 0 | 2.18 | 0 | 0 | 0 |
| 2.15 | 0 | 0 | 0 | 0 | 0 | 0 | 19.58 | 0 | 0 | 0.39 |
| 2.25 | 0 | 0 | 0.04 | 0 | 0 | 0 | 22.20 | 0 | 0 | 10.86 |
| 2.35 | 0 | 0 | 0.36 | 0 | 0 | 0 | 5.68 | 0 | 0 | 22.77 |
| 2.45 | 0.02 | 0 | 1.58 | 0 | 0 | 0 | 0.53 | 0 | 0 | 9.43 |
| 2.55 | 0.03 | 0 | 3.65 | 0 | 0 | 0 | 0.05 | 0 | 0 | 1.11 |
| 2.65 | 0.02 | 0 | 5.23 | 0 | 0.01 | 0 | 0 | 0 | 0 | 0.08 |
| 2.75 | 0.04 | 0.02 | 5.87 | 0 | 0.02 | 0 | 0 | 0 | 0 | 0 |
| 2.85 | 0.25 | 0.02 | 5.23 | 0 | 0.06 | 0.05 | 0 | 0 | 0 | 0 |
| 2.95 | 0.35 | 0.04 | 4.47 | 0 | 0.13 | 0.21 | 0 | 0 | 0 | 0 |
| 3.05 | 0.39 | 0.08 | 3.29 | 0 | 0.29 | 0.62 | 0.01 | 0 | 0 | 0 |
| 3.15 | 0.61 | 0.10 | 2.62 | 0 | 0.34 | 1.28 | 0.07 | 0.01 | 0 | 0 |
| 3.25 | 0.83 | 0.17 | 1.95 | 0 | 0.63 | 2.03 | 0.35 | 0.03 | 0.01 | 0 |
| 3.35 | 1.25 | 0.23 | 1.41 | 0 | 1.13 | 2.51 | 1.19 | 0.10 | 0.03 | 0 |
| 3.45 | 1.22 | 0.34 | 1.18 | 0 | 1.97 | 2.77 | 2.71 | 0.22 | 0.11 | 0 |
| 3.55 | 1.37 | 0.43 | 0.99 | 0 | 2.97 | 2.76 | 3.95 | 0.38 | 0.24 | 0 |
| 3.65 | 1.46 | 0.53 | 0.72 | 0 | 3.56 | 2.53 | 4.23 | 0.60 | 0.51 | 0 |
| 3.75 | 1.62 | 0.66 | 0.66 | 0 | 3.20 | 2.28 | 3.15 | 0.87 | 0.88 | 0 |
| 3.85 | 1.64 | 0.69 | 0.59 | 0.01 | 2.30 | 1.90 | 1.84 | 1.09 | 1.27 | 0 |
| 3.95 | 1.75 | 0.84 | 0.52 | 0.03 | 1.49 | 1.68 | 0.84 | 1.29 | 1.64 | 0 |
| 4.05 | 1.71 | 0.87 | 0.51 | 0.03 | 0.93 | 1.43 | 0.28 | 1.44 | 1.99 | 0 |
| 4.15 | 1.75 | 1.00 | 0.46 | 0.05 | 0.74 | 1.19 | 0.09 | 1.53 | 2.08 | 0 |
| 4.25 | 1.69 | 1.08 | 0.42 | 0.07 | 0.64 | 1.05 | 0.02 | 1.63 | 2.13 | 0 |
| 4.35 | 1.61 | 1.14 | 0.42 | 0.10 | 0.64 | 0.93 | 0.02 | 1.61 | 1.95 | 0 |
| 4.45 | 1.67 | 1.18 | 0.41 | 0.17 | 0.65 | 0.80 | 0.02 | 1.63 | 1.88 | 0 |
| 4.55 | 1.44 | 1.22 | 0.43 | 0.24 | 0.68 | 0.75 | 0.02 | 1.66 | 1.75 | 0 |
| 4.65 | 1.47 | 1.23 | 0.43 | 0.38 | 0.78 | 0.69 | 0.04 | 1.57 | 1.61 | 0 |
| 4.75 | 1.32 | 1.29 | 0.47 | 0.43 | 0.84 | 0.62 | 0.05 | 1.55 | 1.54 | 0 |
| 4.85 | 1.33 | 1.29 | 0.52 | 0.58 | 0.93 | 0.62 | 0.08 | 1.50 | 1.48 | 0 |
| 4.95 | 1.34 | 1.30 | 0.54 | 0.71 | 1.04 | 0.59 | 0.09 | 1.43 | 1.42 | 0 |
| 5.05 | 1.01 | 1.30 | 0.55 | 0.92 | 1.07 | 0.60 | 0.11 | 1.34 | 1.42 | 0 |
| 5.15 | 1.13 | 1.24 | 0.62 | 1.02 | 1.16 | 0.58 | 0.15 | 1.25 | 1.43 | 0 |
| 5.25 | 1.03 | 1.21 | 0.60 | 1.21 | 1.11 | 0.59 | 0.18 | 1.16 | 1.42 | 0 |
| 5.35 | 1.05 | 1.22 | 0.68 | 1.36 | 1.12 | 0.61 | 0.23 | 1.12 | 1.45 | 0 |
| 5.45 | 0.95 | 1.26 | 0.69 | 1.66 | 1.00 | 0.62 | 0.28 | 1.07 | 1.37 | 0 |
| 5.55 | 0.98 | 1.22 | 0.73 | 1.66 | 0.96 | 0.65 | 0.36 | 0.98 | 1.31 | 0 |
| 5.65 | 0.90 | 1.23 | 0.81 | 1.73 | 0.81 | 0.69 | 0.39 | 0.90 | 1.25 | 0.01 |
| 5.75 | 0.86 | 1.25 | 0.84 | 1.84 | 0.75 | 0.76 | 0.48 | 0.90 | 1.15 | 0 |
| 5.85 | 0.81 | 1.22 | 0.98 | 1.88 | 0.73 | 0.79 | 0.49 | 0.85 | 1.14 | 0.03 |
| 5.95 | 0.69 | 1.22 | 0.98 | 1.95 | 0.70 | 0.90 | 0.59 | 0.83 | 1.14 | 0.03 |

At 1180 K:

| r (Å) | F–F | F–S | F–Cs | F–Re | S–S | S–Cs | S–Re | Cs–Cs | Cs–Re | Re–Re |
| --- | --- | --- | --- | --- | --- | --- | --- | --- | --- | --- |
| 1.95 | 0 | 0 | 0 | 0 | 0 | 0 | 0.02 | 0 | 0 | 0 |
| 2.05 | 0 | 0 | 0 | 0 | 0 | 0 | 2.89 | 0 | 0 | 0 |
| 2.15 | 0 | 0 | 0 | 0 | 0 | 0 | 19.31 | 0 | 0 | 0.74 |
| 2.25 | 0 | 0 | 0.10 | 0 | 0 | 0 | 21.96 | 0 | 0 | 11.17 |
| 2.35 | 0 | 0 | 0.55 | 0 | 0 | 0 | 6.62 | 0 | 0 | 22.71 |
| 2.45 | 0 | 0 | 1.85 | 0 | 0 | 0 | 0.85 | 0 | 0 | 9.67 |
| 2.55 | 0.02 | 0 | 3.65 | 0 | 0 | 0 | 0.05 | 0 | 0 | 1.55 |
| 2.65 | 0.02 | 0.01 | 5.11 | 0 | 0.01 | 0 | 0 | 0 | 0 | 0.13 |
| 2.75 | 0.12 | 0.02 | 5.88 | 0 | 0.04 | 0.01 | 0 | 0 | 0 | 0 |
| 2.85 | 0.31 | 0.03 | 5.12 | 0 | 0.08 | 0.08 | 0 | 0 | 0 | 0 |
| 2.95 | 0.35 | 0.06 | 4.06 | 0 | 0.14 | 0.31 | 0.01 | 0 | 0 | 0 |
| 3.05 | 0.87 | 0.09 | 3.29 | 0 | 0.26 | 0.80 | 0.02 | 0 | 0 | 0 |
| 3.15 | 0.73 | 0.13 | 2.50 | 0 | 0.39 | 1.45 | 0.11 | 0.01 | 0 | 0 |
| 3.25 | 0.95 | 0.20 | 1.94 | 0 | 0.78 | 2.10 | 0.48 | 0.05 | 0.01 | 0 |
| 3.35 | 1.19 | 0.26 | 1.59 | 0 | 1.27 | 2.52 | 1.38 | 0.11 | 0.05 | 0 |
| 3.45 | 1.52 | 0.29 | 1.21 | 0 | 2.01 | 2.58 | 2.65 | 0.27 | 0.15 | 0 |
| 3.55 | 1.41 | 0.39 | 0.98 | 0 | 2.92 | 2.56 | 3.89 | 0.47 | 0.35 | 0 |
| 3.65 | 1.69 | 0.44 | 0.84 | 0 | 3.33 | 2.42 | 3.96 | 0.70 | 0.56 | 0 |
| 3.75 | 1.91 | 0.59 | 0.71 | 0.01 | 3.19 | 2.12 | 3.16 | 0.91 | 0.88 | 0 |
| 3.85 | 1.94 | 0.66 | 0.66 | 0.01 | 2.41 | 1.81 | 2.04 | 1.04 | 1.24 | 0 |
| 3.95 | 1.92 | 0.73 | 0.57 | 0.03 | 1.65 | 1.56 | 0.97 | 1.27 | 1.60 | 0 |
| 4.05 | 1.78 | 0.83 | 0.55 | 0.04 | 1.13 | 1.38 | 0.40 | 1.37 | 1.83 | 0 |
| 4.15 | 1.84 | 0.94 | 0.50 | 0.05 | 0.84 | 1.17 | 0.12 | 1.49 | 2.01 | 0 |
| 4.25 | 1.92 | 0.98 | 0.49 | 0.07 | 0.72 | 1.01 | 0.06 | 1.50 | 1.96 | 0 |
| 4.35 | 1.73 | 0.99 | 0.52 | 0.12 | 0.74 | 0.92 | 0.02 | 1.57 | 1.90 | 0 |
| 4.45 | 1.79 | 1.06 | 0.52 | 0.23 | 0.74 | 0.82 | 0.03 | 1.55 | 1.87 | 0 |
| 4.55 | 1.64 | 1.07 | 0.49 | 0.21 | 0.72 | 0.75 | 0.04 | 1.54 | 1.79 | 0 |
| 4.65 | 1.57 | 1.09 | 0.47 | 0.31 | 0.77 | 0.72 | 0.05 | 1.55 | 1.72 | 0 |
| 4.75 | 1.57 | 1.13 | 0.48 | 0.41 | 0.84 | 0.66 | 0.07 | 1.52 | 1.59 | 0 |
| 4.85 | 1.48 | 1.11 | 0.52 | 0.54 | 0.91 | 0.65 | 0.10 | 1.46 | 1.57 | 0 |
| 4.95 | 1.46 | 1.14 | 0.56 | 0.65 | 0.97 | 0.62 | 0.11 | 1.42 | 1.48 | 0 |
| 5.05 | 1.36 | 1.18 | 0.60 | 0.76 | 1.05 | 0.63 | 0.14 | 1.26 | 1.47 | 0 |
| 5.15 | 1.29 | 1.19 | 0.63 | 0.85 | 1.11 | 0.61 | 0.17 | 1.24 | 1.45 | 0 |
| 5.25 | 1.33 | 1.14 | 0.67 | 0.96 | 1.08 | 0.63 | 0.23 | 1.24 | 1.41 | 0 |
| 5.35 | 1.40 | 1.14 | 0.70 | 1.17 | 1.11 | 0.63 | 0.26 | 1.11 | 1.40 | 0 |
| 5.45 | 1.19 | 1.15 | 0.78 | 1.19 | 1.05 | 0.65 | 0.31 | 1.07 | 1.36 | 0 |
| 5.55 | 1.21 | 1.19 | 0.79 | 1.34 | 0.94 | 0.69 | 0.36 | 0.99 | 1.28 | 0.01 |
| 5.65 | 1.07 | 1.14 | 0.84 | 1.74 | 0.86 | 0.71 | 0.43 | 0.98 | 1.20 | 0.01 |
| 5.75 | 0.98 | 1.23 | 0.92 | 1.56 | 0.75 | 0.79 | 0.49 | 0.92 | 1.12 | 0.01 |
| 5.85 | 0.94 | 1.18 | 0.95 | 1.68 | 0.72 | 0.84 | 0.53 | 0.88 | 1.10 | 0.02 |
| 5.95 | 0.83 | 1.15 | 1.02 | 1.79 | 0.70 | 0.89 | 0.57 | 0.89 | 1.08 | 0.04 |

At 1320 K:

| r (Å) | F–F | F–S | F–Cs | F–Re | S–S | S–Cs | S–Re | Cs–Cs | Cs–Re | Re–Re |
| --- | --- | --- | --- | --- | --- | --- | --- | --- | --- | --- |
| 1.95 | 0 | 0 | 0 | 0 | 0 | 0 | 0.08 | 0 | 0 | 0 |
| 2.05 | 0 | 0 | 0 | 0 | 0 | 0 | 3.59 | 0 | 0 | 0.03 |
| 2.15 | 0 | 0 | 0 | 0 | 0 | 0 | 18.99 | 0 | 0 | 0.78 |
| 2.25 | 0 | 0 | 0.18 | 0 | 0 | 0 | 21.14 | 0 | 0 | 10.63 |
| 2.35 | 0.02 | 0 | 0.69 | 0 | 0 | 0 | 7.38 | 0 | 0 | 21.64 |
| 2.45 | 0.02 | 0 | 2.15 | 0 | 0 | 0 | 1.24 | 0 | 0 | 10.84 |
| 2.55 | 0.04 | 0 | 3.91 | 0 | 0 | 0 | 0.16 | 0 | 0 | 2.32 |
| 2.65 | 0.08 | 0.01 | 5.01 | 0 | 0.02 | 0 | 0.03 | 0 | 0 | 0.30 |
| 2.75 | 0.08 | 0.03 | 5.38 | 0 | 0.05 | 0.03 | 0 | 0 | 0 | 0 |
| 2.85 | 0.21 | 0.05 | 4.83 | 0 | 0.08 | 0.13 | 0 | 0 | 0 | 0 |
| 2.95 | 0.36 | 0.08 | 3.99 | 0 | 0.16 | 0.42 | 0.01 | 0 | 0 | 0.01 |
| 3.05 | 0.56 | 0.11 | 3.09 | 0 | 0.29 | 0.92 | 0.05 | 0 | 0 | 0 |
| 3.15 | 0.70 | 0.18 | 2.47 | 0 | 0.50 | 1.53 | 0.18 | 0.03 | 0 | 0 |
| 3.25 | 0.81 | 0.19 | 1.95 | 0 | 0.81 | 2.07 | 0.62 | 0.06 | 0.01 | 0 |
| 3.35 | 1.19 | 0.31 | 1.56 | 0 | 1.38 | 2.37 | 1.43 | 0.14 | 0.07 | 0 |
| 3.45 | 1.34 | 0.36 | 1.31 | 0 | 2.10 | 2.58 | 2.66 | 0.30 | 0.17 | 0 |
| 3.55 | 1.62 | 0.45 | 1.00 | 0.01 | 2.90 | 2.54 | 3.59 | 0.50 | 0.31 | 0 |
| 3.65 | 1.54 | 0.44 | 0.85 | 0.01 | 3.24 | 2.25 | 3.89 | 0.71 | 0.61 | 0 |
| 3.75 | 1.68 | 0.61 | 0.75 | 0.01 | 3.05 | 1.97 | 3.18 | 0.89 | 0.89 | 0 |
| 3.85 | 2.11 | 0.66 | 0.67 | 0.01 | 2.37 | 1.79 | 2.00 | 1.10 | 1.35 | 0 |
| 3.95 | 1.93 | 0.74 | 0.65 | 0.04 | 1.64 | 1.56 | 1.18 | 1.22 | 1.64 | 0 |
| 4.05 | 1.88 | 0.77 | 0.58 | 0.05 | 1.11 | 1.38 | 0.48 | 1.34 | 1.90 | 0 |
| 4.15 | 1.72 | 0.86 | 0.54 | 0.05 | 0.88 | 1.19 | 0.20 | 1.45 | 1.99 | 0 |
| 4.25 | 1.79 | 1.01 | 0.54 | 0.10 | 0.75 | 1.02 | 0.10 | 1.47 | 1.98 | 0 |
| 4.35 | 1.79 | 1.00 | 0.56 | 0.13 | 0.74 | 0.95 | 0.04 | 1.51 | 1.98 | 0 |
| 4.45 | 1.76 | 1.02 | 0.52 | 0.20 | 0.72 | 0.83 | 0.03 | 1.54 | 1.84 | 0 |
| 4.55 | 1.62 | 1.01 | 0.55 | 0.25 | 0.74 | 0.76 | 0.05 | 1.51 | 1.63 | 0 |
| 4.65 | 1.57 | 1.09 | 0.55 | 0.35 | 0.78 | 0.71 | 0.05 | 1.48 | 1.67 | 0 |
| 4.75 | 1.63 | 1.17 | 0.55 | 0.44 | 0.85 | 0.69 | 0.06 | 1.47 | 1.57 | 0 |
| 4.85 | 1.50 | 1.16 | 0.55 | 0.49 | 0.92 | 0.66 | 0.09 | 1.43 | 1.52 | 0 |
| 4.95 | 1.40 | 1.10 | 0.61 | 0.62 | 0.98 | 0.65 | 0.12 | 1.33 | 1.46 | 0 |
| 5.05 | 1.33 | 1.16 | 0.59 | 0.77 | 1.06 | 0.65 | 0.16 | 1.35 | 1.38 | 0 |
| 5.15 | 1.35 | 1.19 | 0.63 | 0.96 | 1.09 | 0.64 | 0.18 | 1.29 | 1.43 | 0 |
| 5.25 | 1.26 | 1.13 | 0.69 | 1.13 | 1.12 | 0.64 | 0.23 | 1.17 | 1.44 | 0 |
| 5.35 | 1.23 | 1.16 | 0.72 | 1.15 | 1.11 | 0.64 | 0.28 | 1.16 | 1.36 | 0 |
| 5.45 | 1.22 | 1.16 | 0.71 | 1.22 | 1.02 | 0.67 | 0.31 | 1.10 | 1.30 | 0 |
| 5.55 | 1.13 | 1.16 | 0.83 | 1.48 | 0.93 | 0.71 | 0.35 | 0.97 | 1.23 | 0.02 |
| 5.65 | 1.08 | 1.17 | 0.87 | 1.65 | 0.87 | 0.73 | 0.40 | 1.00 | 1.19 | 0.01 |
| 5.75 | 1.00 | 1.19 | 0.89 | 1.58 | 0.79 | 0.79 | 0.46 | 0.96 | 1.13 | 0.02 |
| 5.85 | 0.96 | 1.18 | 0.95 | 1.70 | 0.73 | 0.87 | 0.50 | 0.91 | 1.10 | 0.02 |
| 5.95 | 0.85 | 1.16 | 1.00 | 1.68 | 0.72 | 0.95 | 0.57 | 0.89 | 1.12 | 0.05 |

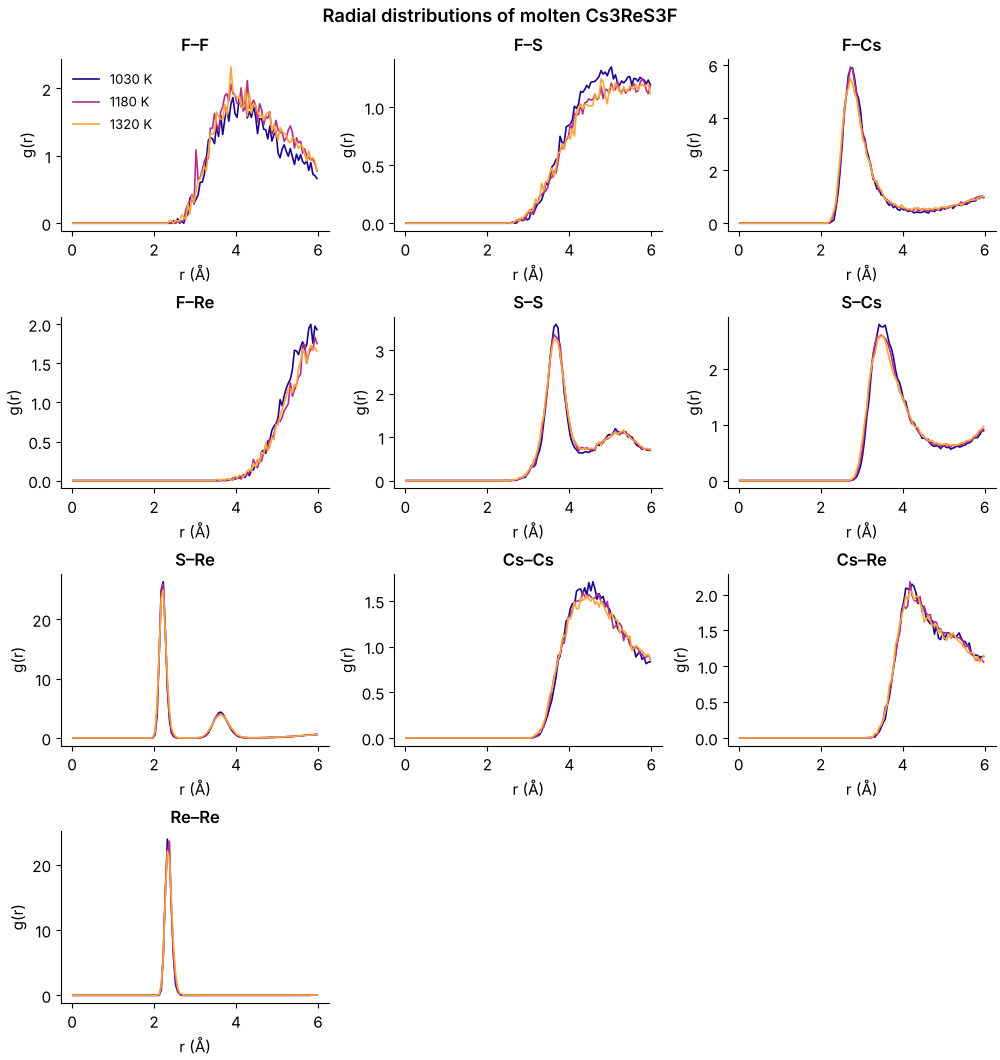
The radial distribution of each pair of elements in molten Cs3ReS3F, at 1030, 1180 and 1320 K.

The number of neighbours is the integral of 4πr²ρ g(r) out to the minimum after the first peak, on the finer steps. A peak under 0.8 doesn't count, and a pair is left out unless g(r), smoothed, then falls to under 1 and under 0.6 of the peak within the range gathered.

| T (K) | Pair | Peak (Å) | Height | Minimum (Å) | Of the second round the first | Of the first round the second |
| --- | --- | --- | --- | --- | --- | --- |
| 1030 | F–Cs | 2.78 | 5.9 | 4.40 | 4.68 | 1.56 |
| 1180 | F–Cs | 2.73 | 5.9 | 4.65 | 4.92 | 1.64 |
| 1320 | F–Cs | 2.73 | 5.5 | 4.25 | 4.37 | 1.46 |
| 1030 | S–S | 3.68 | 3.6 | 4.35 | 3.44 | 3.44 |
| 1180 | S–S | 3.62 | 3.4 | 4.55 | 3.82 | 3.82 |
| 1320 | S–S | 3.62 | 3.2 | 4.45 | 3.59 | 3.59 |
| 1030 | S–Cs | 3.43 | 2.8 | 5.20 | 5.57 | 5.57 |
| 1180 | S–Cs | 3.48 | 2.6 | 5.20 | 5.36 | 5.36 |
| 1320 | S–Cs | 3.43 | 2.6 | 5.25 | 5.38 | 5.38 |
| 1030 | S–Re | 2.23 | 26.3 | 2.80 | 1.00 | 3.00 |
| 1180 | S–Re | 2.23 | 25.9 | 2.80 | 1.00 | 3.00 |
| 1320 | S–Re | 2.23 | 24.9 | 2.85 | 1.00 | 3.00 |
| 1030 | Re–Re | 2.33 | 23.9 | 2.80 | 1.00 | 1.00 |
| 1180 | Re–Re | 2.38 | 23.6 | 2.85 | 1.00 | 1.00 |
| 1320 | Re–Re | 2.33 | 22.1 | 3.10 | 1.00 | 1.00 |

## Diffusion

The mean squared displacement of F, in Å²:

| Time (ps) | 1030 K | 1180 K | 1320 K |
| --- | --- | --- | --- |
| 0.1 | 0.71 | 0.83 | 0.93 |
| 0.2 | 1.12 | 1.38 | 1.64 |
| 0.3 | 1.45 | 1.82 | 2.17 |
| 0.4 | 1.77 | 2.25 | 2.70 |
| 0.7 | 2.50 | 3.42 | 4.15 |
| 1.2 | 3.51 | 5.08 | 6.23 |
| 1.9 | 4.76 | 7.11 | 8.82 |
| 3.1 | 6.79 | 10.24 | 12.80 |
| 5.0 | 9.64 | 14.71 | 18.83 |
| 7.5 | 13.99 | 19.89 | 25.82 |
| 10.0 | 17.79 | 25.37 | 32.77 |
| 12.5 | 22.09 | 30.54 | 39.20 |
| 15.0 | 24.74 | 35.40 | 48.24 |
| 17.5 | 28.90 | 40.62 | 57.53 |
| 20.0 | 33.59 | 47.78 | 63.93 |

The mean squared displacement of S, in Å²:

| Time (ps) | 1030 K | 1180 K | 1320 K |
| --- | --- | --- | --- |
| 0.1 | 0.34 | 0.39 | 0.44 |
| 0.2 | 0.53 | 0.62 | 0.71 |
| 0.3 | 0.82 | 0.98 | 1.12 |
| 0.4 | 1.01 | 1.23 | 1.42 |
| 0.7 | 1.57 | 1.99 | 2.37 |
| 1.2 | 2.22 | 2.95 | 3.62 |
| 1.9 | 2.92 | 4.06 | 5.08 |
| 3.1 | 3.91 | 5.64 | 7.28 |
| 5.0 | 5.47 | 7.74 | 10.24 |
| 7.5 | 7.15 | 10.43 | 13.36 |
| 10.0 | 8.64 | 12.56 | 15.95 |
| 12.5 | 9.62 | 14.71 | 18.68 |
| 15.0 | 10.93 | 16.41 | 20.87 |
| 17.5 | 11.77 | 18.21 | 23.10 |
| 20.0 | 12.49 | 20.25 | 25.10 |

The mean squared displacement of Cs, in Å²:

| Time (ps) | 1030 K | 1180 K | 1320 K |
| --- | --- | --- | --- |
| 0.1 | 0.17 | 0.20 | 0.22 |
| 0.2 | 0.56 | 0.65 | 0.73 |
| 0.3 | 0.96 | 1.13 | 1.28 |
| 0.4 | 1.29 | 1.54 | 1.76 |
| 0.7 | 2.00 | 2.55 | 2.97 |
| 1.2 | 2.89 | 3.96 | 4.68 |
| 1.9 | 3.90 | 5.72 | 6.88 |
| 3.1 | 5.54 | 8.64 | 10.62 |
| 5.0 | 8.02 | 12.86 | 16.60 |
| 7.5 | 11.42 | 18.22 | 24.12 |
| 10.0 | 14.89 | 23.32 | 31.40 |
| 12.5 | 18.13 | 28.57 | 39.12 |
| 15.0 | 21.48 | 33.38 | 46.39 |
| 17.5 | 24.93 | 38.60 | 53.57 |
| 20.0 | 29.19 | 43.36 | 60.94 |

The mean squared displacement of Re, in Å²:

| Time (ps) | 1030 K | 1180 K | 1320 K |
| --- | --- | --- | --- |
| 0.1 | 0.08 | 0.09 | 0.10 |
| 0.2 | 0.20 | 0.24 | 0.27 |
| 0.3 | 0.34 | 0.41 | 0.46 |
| 0.4 | 0.46 | 0.55 | 0.63 |
| 0.7 | 0.76 | 0.94 | 1.12 |
| 1.2 | 1.08 | 1.41 | 1.74 |
| 1.9 | 1.36 | 1.92 | 2.46 |
| 3.1 | 1.74 | 2.63 | 3.52 |
| 5.0 | 2.33 | 3.56 | 4.95 |
| 7.5 | 2.97 | 4.76 | 6.47 |
| 10.0 | 3.54 | 5.80 | 7.94 |
| 12.5 | 3.83 | 6.82 | 9.45 |
| 15.0 | 4.36 | 7.81 | 10.88 |
| 17.5 | 4.68 | 8.83 | 12.39 |
| 20.0 | 5.05 | 10.29 | 13.61 |

D is a sixth of the slope between a tenth and four tenths of the run, with an error from resampling the atoms. The table has it in 10⁻⁵ cm²/s, which is a tenth of an Å²/ps.

| Element | 1030 K | 1180 K | 1320 K |
| --- | --- | --- | --- |
| F | 2.59 ± 0.31 | 3.59 ± 0.58 | 5.10 ± 0.51 |
| S | 0.78 ± 0.05 | 1.36 ± 0.08 | 1.64 ± 0.11 |
| Cs | 2.31 ± 0.20 | 3.39 ± 0.22 | 4.93 ± 0.32 |
| Re | 0.30 ± 0.03 | 0.72 ± 0.09 | 0.97 ± 0.14 |

## Viscosity

The viscosity is V/kT times the integral of a shear stress's correlation with itself. Five independent shear stresses were followed, each in two halves of the run, and the error is the standard error of those ten. The table has the integral in mPa s against its upper limit.

| Limit (ps) | 1030 K | 1180 K | 1320 K |
| --- | --- | --- | --- |
| 0.2 | 0.91 ± 0.06 | 0.87 ± 0.05 | 0.78 ± 0.04 |
| 0.4 | 1.29 ± 0.11 | 1.19 ± 0.11 | 1.07 ± 0.07 |
| 0.6 | 1.62 ± 0.18 | 1.49 ± 0.14 | 1.30 ± 0.10 |
| 0.8 | 1.92 ± 0.23 | 1.75 ± 0.17 | 1.38 ± 0.13 |
| 1.0 | 2.16 ± 0.27 | 1.91 ± 0.18 | 1.45 ± 0.14 |
| 1.2 | 2.36 ± 0.30 | 2.02 ± 0.19 | 1.50 ± 0.15 |
| 1.4 | 2.57 ± 0.35 | 2.13 ± 0.19 | 1.61 ± 0.15 |
| 1.6 | 2.73 ± 0.39 | 2.22 ± 0.19 | 1.70 ± 0.16 |
| 1.8 | 2.89 ± 0.44 | 2.25 ± 0.20 | 1.75 ± 0.16 |
| 2.0 | 3.10 ± 0.48 | 2.26 ± 0.21 | 1.79 ± 0.19 |
| 2.2 | 3.22 ± 0.51 | 2.29 ± 0.20 | 1.77 ± 0.22 |
| 2.4 | 3.29 ± 0.56 | 2.33 ± 0.22 | 1.76 ± 0.24 |
| 2.6 | 3.42 ± 0.60 | 2.38 ± 0.25 | 1.77 ± 0.25 |
| 2.8 | 3.51 ± 0.64 | 2.44 ± 0.26 | 1.79 ± 0.26 |
| 3.0 | 3.53 ± 0.67 | 2.49 ± 0.29 | 1.80 ± 0.27 |
| 3.2 | 3.59 ± 0.70 | 2.55 ± 0.34 | 1.81 ± 0.28 |
| 3.4 | 3.69 ± 0.72 | 2.56 ± 0.39 | 1.85 ± 0.29 |
| 3.6 | 3.78 ± 0.75 | 2.58 ± 0.44 | 1.86 ± 0.28 |
| 3.8 | 3.88 ± 0.78 | 2.61 ± 0.47 | 1.91 ± 0.28 |
| 4.0 | 3.98 ± 0.79 | 2.59 ± 0.53 | 1.97 ± 0.27 |

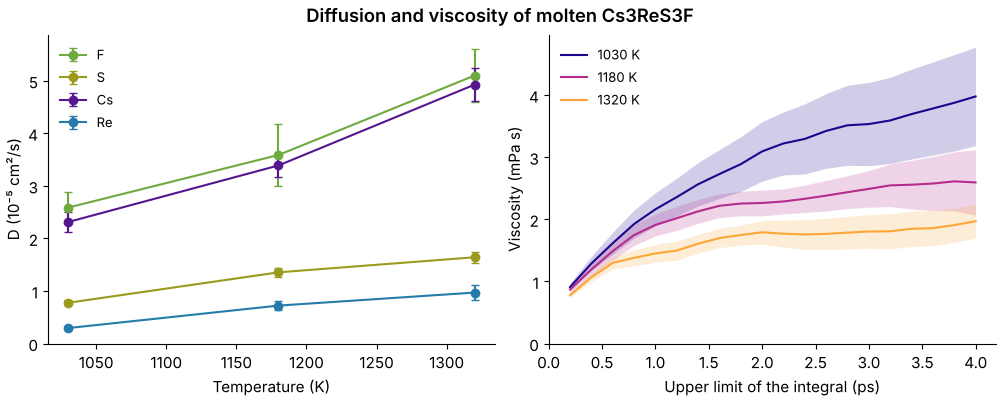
Each element's diffusion coefficient in molten Cs3ReS3F against temperature (left), and the Green–Kubo integral of its shear stress with its standard error (right). Its noise grows with the limit, so a viscosity is read from the first stretch that rises by under 15%, if there is one, and leaves out any later drift.

Noise grows with the limit, so the value taken is the mean over the first stretch, from 0.6, 1, 1.4 or 2 ps to twice that, in which the integral rises by under 15%. Half that stretch's change is added to its error in quadrature. Failing such a stretch the last is used, and gives only a lower limit if the rise is larger than the error. At 1030 K it is over 3.55 ± 0.79 mPa s, from 2 to 4 ps. At 1180 K it is 2.29 ± 0.26 mPa s, from 1.4 to 2.8 ps. At 1320 K it is 1.74 ± 0.22 mPa s, from 1.4 to 2.8 ps.
